# The melt: density, structure, diffusion and viscosity: Mn2Si3S9O, polymorph S473

The nominal charges in Mn2Si3S9O are Mn +4, Si +4, S -2 and O -2.

Classical molecular dynamics of the melt in a learned interatomic potential, with diffusion from mean squared displacements and viscosity from the Green–Kubo relation. A melt has no memory of a polymorph, so this holds for the composition. The box holds 225 atoms for 82 ps, so the melt cannot part into two liquids or lose a gas as a real one might, and diffusion in so small a box is somewhat too slow. The nuclei are classical, and the potential has no explicit electrons.

A box of 225 atoms was melted at 2280 K and drawn out into a cube. Copies were run at 1.05, 1.2 and 1.35 times 1780 K, from which a slab of polymorph S473 showed signs of melting beside its melt in the runs on the crystal. The melting point may lie well below that. Each settled for 12 ps and was measured for 20 ps at zero pressure, and then ran for 50 ps at its mean volume with a weak thermostat. The time step was 2 fs.

A run is left out if it swelled to over 2.5 times the volume of the crystal at rest, as when something boils off, or if its volume drifted steadily by over 6% from the first three tenths of the measured stretch to the last three. So is any run hotter than one that swelled.

| T (K) | Volume over the crystal's | Drift (%) | Kept |
| --- | --- | --- | --- |
| 1870 | 1.33 ± 0.03 | -5.8 | yes |
| 2140 | 1.43 ± 0.04 | 2.4 | yes |
| 2400 | 1.64 ± 0.09 | 14.4 | no |

At 1870 K the volume still changed by over 3%, so the values there are rough.

## Density and heat capacity

The enthalpy is measured from the crystal at rest, whose volume is 20.67 Å³ per atom. Errors are from five blocks, and are doubled, since a melt's blocks are correlated. The density is 1.66054 × 33.245/V, where 33.245 is the mean atomic mass.

| T set (K) | T found (K) | Enthalpy (meV/atom) | V (Å³/atom) | Density (g/cm³) |
| --- | --- | --- | --- | --- |
| 1870 | 1828 | 597.9 ± 18.8 | 27.54 ± 0.66 | 2.005 ± 0.048 |
| 2140 | 2085 | 696.3 ± 19.3 | 29.58 ± 0.89 | 1.866 ± 0.056 |

A melt that is still settling, or boiling, shows a drift. These are successive tenths of each measured stretch, as the enthalpy and V.

| Tenth | 1870 K | 2140 K |
| --- | --- | --- |
| 1 | 636.7, 27.78 | 730.1, 28.12 |
| 2 | 625.9, 28.28 | 734.6, 28.14 |
| 3 | 613.0, 27.96 | 685.5, 29.77 |
| 4 | 596.4, 27.86 | 697.9, 30.35 |
| 5 | 593.5, 28.30 | 690.9, 30.60 |
| 6 | 589.8, 28.18 | 704.3, 30.23 |
| 7 | 594.9, 27.84 | 684.1, 30.47 |
| 8 | 568.2, 26.14 | 675.1, 30.13 |
| 9 | 570.8, 26.35 | 673.0, 29.79 |
| 10 | 590.1, 26.70 | 687.2, 28.16 |

A straight line's slope is Σ (T − T̄) y / Σ (T − T̄)², with the temperatures found, and its error is from the points' errors or their scatter, whichever is larger. With y = ln V the expansion is 9.18/33024 = 278 ± 149 × 10⁻⁶/K, and with y the enthalpy the heat capacity is 12638/33024 = 0.3827 meV/K per atom, or 4.44 ± 1.22 k.

## Structure

g(r) is the density of one element's atoms at a distance r from another's, over their mean density. It was gathered in steps of 0.05 Å, and is printed in steps of 0.1 Å from the first that isn't empty.

At 1870 K:

| r (Å) | O–O | O–Si | O–S | O–Mn | Si–Si | Si–S | Si–Mn | S–S | S–Mn | Mn–Mn |
| --- | --- | --- | --- | --- | --- | --- | --- | --- | --- | --- |
| 1.45 | 0 | 1.87 | 0 | 0 | 0 | 0 | 0 | 0 | 0 | 0 |
| 1.55 | 0 | 22.06 | 0 | 0 | 0 | 0 | 0 | 0 | 0 | 0 |
| 1.65 | 0 | 35.75 | 0 | 0 | 0 | 0 | 0 | 0 | 0 | 0 |
| 1.75 | 0 | 16.25 | 0 | 0.03 | 0 | 0 | 0 | 0.01 | 0 | 0 |
| 1.85 | 0 | 3.45 | 0 | 0.02 | 0 | 0.27 | 0 | 0.18 | 0 | 0 |
| 1.95 | 0 | 0.69 | 0 | 0.14 | 0 | 2.65 | 0 | 0.62 | 0.01 | 0 |
| 2.05 | 0 | 0.14 | 0 | 0.35 | 0 | 6.92 | 0 | 0.95 | 0.15 | 0 |
| 2.15 | 0.08 | 0.05 | 0 | 0.40 | 0 | 7.72 | 0 | 0.85 | 0.92 | 0 |
| 2.25 | 0.20 | 0.02 | 0 | 0.52 | 0 | 4.86 | 0 | 0.42 | 2.54 | 0 |
| 2.35 | 0.82 | 0.02 | 0.01 | 0.46 | 0.06 | 2.22 | 0 | 0.17 | 3.83 | 0.03 |
| 2.45 | 1.40 | 0.06 | 0.06 | 0.43 | 0.17 | 0.81 | 0.05 | 0.07 | 4.03 | 0.03 |
| 2.55 | 3.40 | 0.05 | 0.21 | 0.38 | 0.47 | 0.30 | 0.10 | 0.05 | 3.50 | 0.07 |
| 2.65 | 3.40 | 0.05 | 0.60 | 0.37 | 0.75 | 0.15 | 0.25 | 0.07 | 2.71 | 0.06 |
| 2.75 | 2.74 | 0.20 | 1.28 | 0.40 | 1.17 | 0.11 | 0.47 | 0.12 | 1.97 | 0.24 |
| 2.85 | 1.43 | 0.26 | 2.48 | 0.36 | 1.77 | 0.10 | 0.80 | 0.26 | 1.42 | 0.44 |
| 2.95 | 1.73 | 0.34 | 3.46 | 0.54 | 2.24 | 0.16 | 1.19 | 0.45 | 1.13 | 0.46 |
| 3.05 | 1.17 | 0.52 | 4.25 | 0.49 | 2.66 | 0.20 | 1.43 | 0.74 | 0.88 | 0.82 |
| 3.15 | 0.64 | 0.62 | 4.03 | 0.60 | 2.71 | 0.26 | 1.72 | 1.10 | 0.79 | 0.93 |
| 3.25 | 0.63 | 0.81 | 3.27 | 0.67 | 2.38 | 0.33 | 1.69 | 1.53 | 0.70 | 0.89 |
| 3.35 | 1.03 | 1.09 | 2.28 | 0.72 | 1.88 | 0.42 | 1.93 | 1.81 | 0.68 | 1.33 |
| 3.45 | 0.79 | 1.10 | 1.25 | 0.82 | 1.61 | 0.44 | 1.85 | 1.94 | 0.61 | 1.40 |
| 3.55 | 0.73 | 1.09 | 0.83 | 0.90 | 1.35 | 0.52 | 1.94 | 1.97 | 0.68 | 1.55 |
| 3.65 | 1.00 | 1.17 | 0.64 | 0.90 | 1.12 | 0.59 | 1.74 | 1.86 | 0.67 | 1.41 |
| 3.75 | 1.00 | 1.20 | 0.53 | 1.03 | 0.78 | 0.67 | 1.75 | 1.67 | 0.72 | 1.51 |
| 3.85 | 0.52 | 1.35 | 0.45 | 1.19 | 0.64 | 0.74 | 1.66 | 1.47 | 0.70 | 1.57 |
| 3.95 | 0.74 | 1.37 | 0.50 | 1.22 | 0.43 | 0.83 | 1.45 | 1.20 | 0.68 | 1.54 |
| 4.05 | 0.66 | 1.33 | 0.44 | 1.17 | 0.41 | 0.94 | 1.34 | 1.10 | 0.74 | 1.65 |
| 4.15 | 0.53 | 1.28 | 0.51 | 1.18 | 0.31 | 1.02 | 1.24 | 1.00 | 0.76 | 1.80 |
| 4.25 | 0.70 | 1.24 | 0.49 | 1.34 | 0.30 | 1.06 | 1.13 | 0.96 | 0.80 | 1.73 |
| 4.35 | 0.76 | 1.08 | 0.50 | 1.37 | 0.36 | 1.12 | 0.96 | 0.89 | 0.84 | 1.72 |
| 4.45 | 0.85 | 0.96 | 0.54 | 1.49 | 0.36 | 1.19 | 0.96 | 0.86 | 0.85 | 1.54 |
| 4.55 | 0.76 | 0.85 | 0.58 | 1.42 | 0.42 | 1.21 | 0.88 | 0.85 | 0.91 | 1.51 |
| 4.65 | 0.79 | 0.87 | 0.62 | 1.39 | 0.42 | 1.16 | 0.81 | 0.84 | 0.94 | 1.50 |
| 4.75 | 0.85 | 0.79 | 0.65 | 1.30 | 0.50 | 1.13 | 0.77 | 0.83 | 0.99 | 1.27 |
| 4.85 | 0.88 | 0.80 | 0.67 | 1.31 | 0.51 | 1.14 | 0.64 | 0.84 | 1.05 | 1.14 |
| 4.95 | 1.07 | 0.74 | 0.76 | 1.34 | 0.61 | 1.14 | 0.71 | 0.83 | 1.08 | 1.10 |
| 5.05 | 1.17 | 0.71 | 0.77 | 1.18 | 0.64 | 1.19 | 0.72 | 0.84 | 1.07 | 1.06 |
| 5.15 | 0.96 | 0.59 | 0.79 | 1.10 | 0.71 | 1.15 | 0.73 | 0.85 | 1.13 | 1.11 |
| 5.25 | 1.06 | 0.60 | 0.90 | 1.13 | 0.87 | 1.15 | 0.80 | 0.85 | 1.16 | 0.99 |
| 5.35 | 1.16 | 0.59 | 0.97 | 0.94 | 0.91 | 1.14 | 0.83 | 0.85 | 1.17 | 0.97 |
| 5.45 | 1.06 | 0.59 | 1.08 | 0.96 | 1.02 | 1.07 | 0.79 | 0.89 | 1.18 | 0.94 |
| 5.55 | 0.83 | 0.65 | 1.10 | 0.92 | 1.05 | 1.04 | 0.91 | 0.91 | 1.17 | 0.91 |
| 5.65 | 0.94 | 0.70 | 1.09 | 0.78 | 1.12 | 0.96 | 0.89 | 0.95 | 1.15 | 0.84 |
| 5.75 | 0.79 | 0.68 | 1.13 | 0.82 | 1.17 | 0.94 | 0.94 | 0.97 | 1.11 | 0.87 |
| 5.85 | 0.87 | 0.77 | 1.11 | 0.67 | 1.14 | 0.91 | 0.95 | 1.01 | 1.06 | 0.85 |
| 5.95 | 0.73 | 0.78 | 1.14 | 0.79 | 1.24 | 0.91 | 1.01 | 1.03 | 1.09 | 0.97 |

At 2140 K:

| r (Å) | O–O | O–Si | O–S | O–Mn | Si–Si | Si–S | Si–Mn | S–S | S–Mn | Mn–Mn |
| --- | --- | --- | --- | --- | --- | --- | --- | --- | --- | --- |
| 1.45 | 0 | 2.64 | 0 | 0 | 0 | 0 | 0 | 0 | 0 | 0 |
| 1.55 | 0 | 21.51 | 0 | 0 | 0 | 0 | 0 | 0 | 0 | 0 |
| 1.65 | 0 | 32.91 | 0 | 0 | 0 | 0 | 0 | 0 | 0 | 0 |
| 1.75 | 0 | 18.07 | 0 | 0.09 | 0 | 0.01 | 0 | 0.04 | 0 | 0 |
| 1.85 | 0 | 5.39 | 0 | 0.38 | 0 | 0.51 | 0 | 0.24 | 0 | 0 |
| 1.95 | 0 | 1.30 | 0 | 0.99 | 0 | 3.22 | 0 | 0.69 | 0.02 | 0 |
| 2.05 | 0 | 0.30 | 0 | 1.22 | 0 | 6.94 | 0 | 0.92 | 0.28 | 0 |
| 2.15 | 0.16 | 0.09 | 0 | 0.87 | 0 | 7.34 | 0.01 | 0.75 | 1.13 | 0 |
| 2.25 | 0.75 | 0.04 | 0 | 0.86 | 0.01 | 4.87 | 0 | 0.41 | 2.65 | 0.02 |
| 2.35 | 2.58 | 0 | 0.02 | 0.70 | 0.14 | 2.40 | 0.01 | 0.21 | 3.82 | 0 |
| 2.45 | 4.63 | 0.08 | 0.08 | 0.42 | 0.41 | 1.12 | 0.07 | 0.10 | 4.04 | 0.08 |
| 2.55 | 7.52 | 0.01 | 0.32 | 0.51 | 0.82 | 0.47 | 0.14 | 0.08 | 3.54 | 0.09 |
| 2.65 | 6.50 | 0.08 | 0.73 | 0.50 | 1.05 | 0.24 | 0.33 | 0.12 | 2.63 | 0.19 |
| 2.75 | 5.74 | 0.17 | 1.41 | 0.25 | 1.52 | 0.16 | 0.67 | 0.17 | 1.99 | 0.30 |
| 2.85 | 4.80 | 0.29 | 2.27 | 0.40 | 1.85 | 0.14 | 0.77 | 0.29 | 1.61 | 0.36 |
| 2.95 | 2.07 | 0.42 | 2.84 | 0.53 | 2.28 | 0.17 | 1.27 | 0.48 | 1.14 | 0.53 |
| 3.05 | 1.23 | 0.56 | 3.50 | 0.39 | 2.34 | 0.20 | 1.55 | 0.73 | 0.98 | 0.76 |
| 3.15 | 1.17 | 0.77 | 3.50 | 0.45 | 2.44 | 0.26 | 1.59 | 1.13 | 0.77 | 0.84 |
| 3.25 | 0.68 | 0.96 | 2.82 | 0.42 | 2.10 | 0.31 | 1.73 | 1.44 | 0.75 | 1.09 |
| 3.35 | 0.53 | 1.09 | 2.24 | 0.55 | 1.52 | 0.36 | 1.80 | 1.77 | 0.71 | 1.47 |
| 3.45 | 0.44 | 1.16 | 1.47 | 0.63 | 1.40 | 0.45 | 1.75 | 1.85 | 0.70 | 1.56 |
| 3.55 | 0.48 | 1.16 | 1.07 | 0.60 | 1.30 | 0.50 | 1.64 | 1.88 | 0.72 | 1.42 |
| 3.65 | 0.59 | 1.33 | 0.78 | 0.71 | 1.02 | 0.58 | 1.56 | 1.87 | 0.73 | 1.50 |
| 3.75 | 0.75 | 1.31 | 0.57 | 0.79 | 0.85 | 0.64 | 1.65 | 1.62 | 0.71 | 1.59 |
| 3.85 | 0.51 | 1.44 | 0.55 | 0.74 | 0.64 | 0.71 | 1.44 | 1.43 | 0.71 | 1.56 |
| 3.95 | 0.63 | 1.30 | 0.53 | 0.88 | 0.50 | 0.77 | 1.29 | 1.29 | 0.76 | 1.50 |
| 4.05 | 0.55 | 1.30 | 0.52 | 0.90 | 0.45 | 0.88 | 1.18 | 1.14 | 0.78 | 1.57 |
| 4.15 | 0.65 | 1.37 | 0.59 | 0.96 | 0.39 | 0.96 | 1.16 | 1.04 | 0.81 | 1.81 |
| 4.25 | 0.71 | 1.37 | 0.57 | 1.11 | 0.33 | 1.00 | 0.99 | 0.97 | 0.80 | 1.51 |
| 4.35 | 0.86 | 1.11 | 0.58 | 1.03 | 0.41 | 1.08 | 0.97 | 0.92 | 0.85 | 1.53 |
| 4.45 | 0.91 | 1.03 | 0.58 | 1.37 | 0.41 | 1.10 | 0.83 | 0.89 | 0.89 | 1.47 |
| 4.55 | 0.85 | 1.04 | 0.59 | 1.14 | 0.47 | 1.12 | 0.71 | 0.90 | 0.91 | 1.45 |
| 4.65 | 1.01 | 1.13 | 0.64 | 1.14 | 0.50 | 1.17 | 0.70 | 0.87 | 0.95 | 1.45 |
| 4.75 | 1.05 | 1.00 | 0.66 | 1.06 | 0.52 | 1.19 | 0.73 | 0.89 | 0.98 | 1.34 |
| 4.85 | 1.21 | 0.89 | 0.70 | 1.14 | 0.56 | 1.13 | 0.71 | 0.85 | 1.02 | 1.16 |
| 4.95 | 1.40 | 1.01 | 0.81 | 1.06 | 0.67 | 1.13 | 0.70 | 0.86 | 1.10 | 1.22 |
| 5.05 | 1.30 | 0.79 | 0.82 | 1.06 | 0.73 | 1.15 | 0.75 | 0.85 | 1.05 | 1.22 |
| 5.15 | 1.32 | 0.72 | 0.85 | 1.06 | 0.80 | 1.13 | 0.71 | 0.85 | 1.13 | 0.98 |
| 5.25 | 1.45 | 0.79 | 0.91 | 1.14 | 0.91 | 1.14 | 0.71 | 0.83 | 1.13 | 1.00 |
| 5.35 | 1.40 | 0.65 | 0.98 | 0.88 | 0.99 | 1.11 | 0.70 | 0.87 | 1.15 | 1.10 |
| 5.45 | 1.33 | 0.68 | 0.99 | 0.90 | 0.98 | 1.05 | 0.77 | 0.90 | 1.19 | 1.06 |
| 5.55 | 1.33 | 0.67 | 1.00 | 0.83 | 1.03 | 1.00 | 0.83 | 0.90 | 1.18 | 0.98 |
| 5.65 | 1.26 | 0.80 | 1.02 | 0.79 | 1.14 | 0.99 | 0.84 | 0.91 | 1.12 | 0.85 |
| 5.75 | 1.04 | 0.79 | 1.09 | 0.86 | 1.15 | 0.95 | 0.88 | 0.95 | 1.13 | 0.98 |
| 5.85 | 1.08 | 0.76 | 1.08 | 0.70 | 1.07 | 0.92 | 0.98 | 1.00 | 1.10 | 1.03 |
| 5.95 | 1.12 | 0.83 | 1.02 | 0.79 | 1.24 | 0.89 | 0.92 | 1.01 | 1.05 | 1.06 |

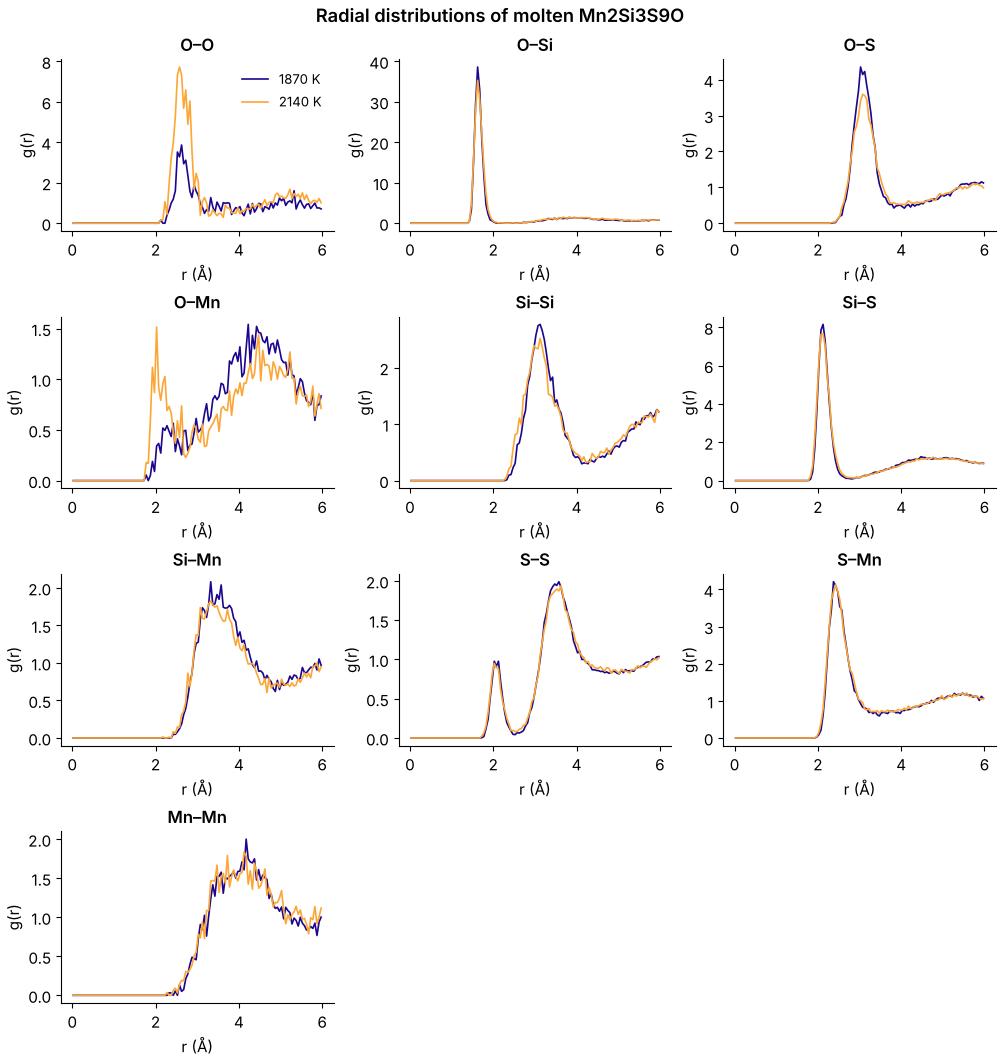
The radial distribution of each pair of elements in molten Mn2Si3S9O, at 1870 and 2140 K.

The number of neighbours is the integral of 4πr²ρ g(r) out to the minimum after the first peak, on the finer steps. A peak under 0.8 doesn't count, and a pair is left out unless g(r), smoothed, then falls to under 1 and under 0.6 of the peak within the range gathered.

| T (K) | Pair | Peak (Å) | Height | Minimum (Å) | Of the second round the first | Of the first round the second |
| --- | --- | --- | --- | --- | --- | --- |
| 1870 | O–O | 2.62 | 3.9 | 4.15 | 0.68 | 0.68 |
| 2140 | O–O | 2.58 | 7.7 | 3.55 | 0.81 | 0.81 |
| 1870 | O–Si | 1.62 | 38.6 | 2.35 | 2.00 | 0.67 |
| 2140 | O–Si | 1.62 | 35.3 | 2.35 | 1.93 | 0.64 |
| 1870 | O–S | 3.03 | 4.4 | 4.10 | 7.36 | 0.82 |
| 2140 | O–S | 3.08 | 3.6 | 4.00 | 6.37 | 0.71 |
| 1870 | O–Mn | 4.42 | 1.5 | 5.85 | 3.92 | 1.96 |
| 2140 | O–Mn | 2.02 | 1.5 | 2.80 | 0.19 | 0.10 |
| 1870 | Si–Si | 3.12 | 2.8 | 4.25 | 2.22 | 2.22 |
| 2140 | Si–Si | 3.12 | 2.5 | 4.25 | 2.04 | 2.04 |
| 1870 | Si–S | 2.12 | 8.2 | 2.80 | 3.32 | 1.11 |
| 2140 | Si–S | 2.12 | 7.6 | 2.85 | 3.27 | 1.09 |
| 1870 | Si–Mn | 3.58 | 2.0 | 4.90 | 2.45 | 3.68 |
| 2140 | Si–Mn | 3.33 | 1.8 | 4.80 | 2.04 | 3.06 |
| 1870 | S–S | 2.12 | 1.0 | 2.55 | 0.40 | 0.40 |
| 2140 | S–S | 2.02 | 1.0 | 2.55 | 0.38 | 0.38 |
| 1870 | S–Mn | 2.38 | 4.2 | 3.50 | 1.09 | 4.91 |
| 2140 | S–Mn | 2.43 | 4.1 | 3.50 | 1.05 | 4.74 |
| 1870 | Mn–Mn | 4.17 | 2.0 | 5.70 | 4.07 | 4.07 |
| 2140 | Mn–Mn | 3.73 | 1.8 | 5.70 | 3.83 | 3.83 |

The same integral, out to about a covalent bond's length, shows bonds between elements that were given negative nominal charges, which those charges don't allow for. The crystal's are counted for as many atoms. All runs began from one melt, so any beyond the crystal's may have formed while that was made.

| T (K) | Pair | Within (Å) | Bonds in the box |
| --- | --- | --- | --- |
| crystal at rest | S–S | 2.40 | 15.0 |
| 1870 | S–S | 2.40 | 25.8 |
| 2140 | S–S | 2.40 | 24.4 |

## Diffusion

The mean squared displacement of O, in Å²:

| Time (ps) | 1870 K | 2140 K |
| --- | --- | --- |
| 0.1 | 0.42 | 0.54 |
| 0.2 | 0.75 | 0.99 |
| 0.3 | 0.99 | 1.37 |
| 0.4 | 1.16 | 1.68 |
| 0.7 | 1.46 | 2.34 |
| 1.2 | 1.76 | 3.17 |
| 1.9 | 2.13 | 4.13 |
| 3.1 | 2.62 | 5.67 |
| 5.0 | 3.32 | 7.75 |
| 7.5 | 4.13 | 10.21 |
| 10.0 | 4.84 | 12.13 |
| 12.5 | 5.46 | 13.89 |
| 15.0 | 5.85 | 16.80 |
| 17.5 | 6.04 | 18.46 |
| 20.0 | 6.17 | 19.53 |

The mean squared displacement of Si, in Å²:

| Time (ps) | 1870 K | 2140 K |
| --- | --- | --- |
| 0.1 | 0.31 | 0.41 |
| 0.2 | 0.55 | 0.78 |
| 0.3 | 0.77 | 1.16 |
| 0.4 | 0.94 | 1.49 |
| 0.7 | 1.29 | 2.31 |
| 1.2 | 1.62 | 3.37 |
| 1.9 | 2.10 | 4.59 |
| 3.1 | 2.76 | 6.64 |
| 5.0 | 3.77 | 9.48 |
| 7.5 | 4.98 | 13.19 |
| 10.0 | 6.00 | 16.66 |
| 12.5 | 6.96 | 19.65 |
| 15.0 | 7.65 | 23.06 |
| 17.5 | 8.16 | 25.71 |
| 20.0 | 8.40 | 27.96 |

The mean squared displacement of S, in Å²:

| Time (ps) | 1870 K | 2140 K |
| --- | --- | --- |
| 0.1 | 0.55 | 0.70 |
| 0.2 | 1.11 | 1.51 |
| 0.3 | 1.57 | 2.23 |
| 0.4 | 1.95 | 2.88 |
| 0.7 | 2.78 | 4.48 |
| 1.2 | 3.66 | 6.56 |
| 1.9 | 4.81 | 9.15 |
| 3.1 | 6.55 | 13.60 |
| 5.0 | 9.08 | 19.92 |
| 7.5 | 12.08 | 27.83 |
| 10.0 | 14.83 | 35.81 |
| 12.5 | 17.48 | 42.39 |
| 15.0 | 19.59 | 49.39 |
| 17.5 | 21.57 | 56.15 |
| 20.0 | 22.77 | 61.58 |

The mean squared displacement of Mn, in Å²:

| Time (ps) | 1870 K | 2140 K |
| --- | --- | --- |
| 0.1 | 0.53 | 0.64 |
| 0.2 | 1.31 | 1.67 |
| 0.3 | 1.94 | 2.60 |
| 0.4 | 2.43 | 3.40 |
| 0.7 | 3.54 | 5.48 |
| 1.2 | 5.08 | 8.38 |
| 1.9 | 7.08 | 12.15 |
| 3.1 | 10.44 | 18.39 |
| 5.0 | 15.73 | 27.60 |
| 7.5 | 21.69 | 38.37 |
| 10.0 | 28.24 | 48.37 |
| 12.5 | 34.75 | 59.88 |
| 15.0 | 41.67 | 71.25 |
| 17.5 | 46.17 | 80.59 |
| 20.0 | 51.99 | 85.93 |

D is a sixth of the slope between a tenth and four tenths of the run, with an error from resampling the atoms. The table has it in 10⁻⁵ cm²/s, which is a tenth of an Å²/ps.

| Element | 1870 K | 2140 K |
| --- | --- | --- |
| O | 0.32 ± 0.06 | 1.35 ± 0.18 |
| Si | 0.52 ± 0.08 | 2.07 ± 0.20 |
| S | 1.54 ± 0.16 | 4.65 ± 0.38 |
| Mn | 4.07 ± 0.49 | 6.72 ± 1.02 |

## Viscosity

The viscosity is V/kT times the integral of a shear stress's correlation with itself. Five independent shear stresses were followed, each in two halves of the run, and the error is the standard error of those ten. The table has the integral in mPa s against its upper limit.

| Limit (ps) | 1870 K | 2140 K |
| --- | --- | --- |
| 0.2 | 1.24 ± 0.09 | 0.95 ± 0.05 |
| 0.4 | 1.65 ± 0.17 | 1.12 ± 0.10 |
| 0.6 | 1.98 ± 0.23 | 1.27 ± 0.15 |
| 0.8 | 2.31 ± 0.28 | 1.43 ± 0.21 |
| 1.0 | 2.51 ± 0.32 | 1.56 ± 0.24 |
| 1.2 | 2.72 ± 0.39 | 1.60 ± 0.27 |
| 1.4 | 2.85 ± 0.46 | 1.69 ± 0.31 |
| 1.6 | 2.99 ± 0.54 | 1.78 ± 0.34 |
| 1.8 | 3.16 ± 0.62 | 1.85 ± 0.36 |
| 2.0 | 3.37 ± 0.68 | 1.95 ± 0.42 |
| 2.2 | 3.45 ± 0.75 | 2.00 ± 0.44 |
| 2.4 | 3.54 ± 0.82 | 2.02 ± 0.48 |
| 2.6 | 3.60 ± 0.90 | 2.12 ± 0.49 |
| 2.8 | 3.67 ± 0.96 | 2.07 ± 0.49 |
| 3.0 | 3.69 ± 1.04 | 2.07 ± 0.51 |
| 3.2 | 3.73 ± 1.11 | 2.09 ± 0.54 |
| 3.4 | 3.86 ± 1.16 | 2.14 ± 0.55 |
| 3.6 | 3.88 ± 1.23 | 2.20 ± 0.56 |
| 3.8 | 3.74 ± 1.30 | 2.24 ± 0.57 |
| 4.0 | 3.75 ± 1.38 | 2.33 ± 0.56 |

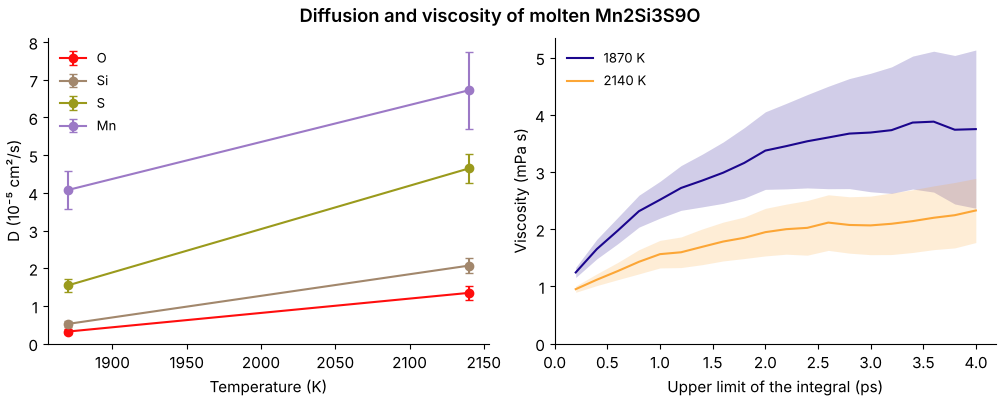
Each element's diffusion coefficient in molten Mn2Si3S9O against temperature (left), and the Green–Kubo integral of its shear stress with its standard error (right). Its noise grows with the limit, so a viscosity is read from the first stretch that rises by under 15%, if there is one, and leaves out any later drift.

Noise grows with the limit, so the value taken is the mean over the first stretch, from 0.6, 1, 1.4 or 2 ps to twice that, in which the integral rises by under 15%. Half that stretch's change is added to its error in quadrature. Failing such a stretch the last is used, and gives only a lower limit if the rise is larger than the error. At 1870 K it is 3.66 ± 1.05 mPa s, from 2 to 4 ps. At 2140 K it is 2.11 ± 0.54 mPa s, from 2 to 4 ps.

In the runs of the melt the potential warned, for 15% of the configurations, that its answers are less reliable.
